# Photoelasticity: Si3SnHgSe9, polymorph S58

The nominal charges in Si3SnHgSe9 are Si +4, Sn +4, Hg +2 and Se -2.

The state of this polymorph that was run is S64.

The modes are from r²SCAN+rVV10, and the response to a field from r²SCAN, in our DFT code.

A strain changes the refractive indices. The photoelastic tensor p is the slope of the inverse of ε∞ against the strain.

The relaxed cell was strained in each of the six ways, in both senses, with the atoms held at their fractional places. The stress in GPa, positive in tension, and the forces in eV/Å are from r²SCAN+rVV10 on a mesh of 6×6×2 k-points. ε∞ is from r²SCAN on a mesh of 5×5×2. That was only the starting mesh: at a gap of 1.59 eV our DFT code was left to choose the final one, which needn't settle ε∞ itself, and a finer start needn't end on a finer mesh. Shears are engineering strains, and tensors are listed as xx, yy, zz, yz, xz and xy. Our DFT code returned:

```
strain xx +1%
stress 1.3349 0.3617 0.1834 0.0127 0.0418 -0.0211
ε∞ 7.021907 6.731577 5.933668 -0.176448 0.289942 -0.109987
Si1 0.12725 0.01095 0.04640
Si2 0.08656 0.01601 -0.09451
Si3 0.06711 0.01288 0.10839
Si4 0.13693 0.00193 -0.02765
Si5 -0.11355 -0.04752 -0.07767
Si6 -0.08351 0.05287 0.04401
Se1 -0.15607 0.03114 0.07009
Se2 -0.10694 -0.02671 0.06081
Se3 0.07624 0.01343 0.04491
Se4 0.05482 0.03639 -0.01435
Se5 -0.23122 -0.00079 -0.03588
Se6 0.03637 -0.05034 -0.00920
Se7 0.08957 0.01870 -0.04162
Se8 -0.14271 0.02758 -0.08088
Se9 -0.10800 -0.03196 -0.05695
Se10 0.08486 -0.04810 -0.01678
Se11 0.18250 0.06558 0.07242
Se12 -0.04798 0.03381 0.00027
Se13 0.05614 0.04614 0.00552
Se14 -0.23584 0.00310 0.06086
Se15 0.05974 -0.04923 0.00781
Se16 -0.11956 -0.01386 -0.04171
Se17 0.17047 -0.01690 -0.03850
Se18 0.09590 -0.01210 0.03289
Sn1 0.08297 -0.02409 0.07412
Sn2 0.07539 -0.03221 -0.08594
Hg1 -0.06729 -0.01254 -0.00867
Hg2 -0.07015 -0.00415 0.00182

strain xx -1%
stress -1.4461 -0.3839 -0.1960 -0.0140 -0.0442 0.0231
ε∞ 6.926434 6.731739 5.930994 -0.169080 0.288500 -0.097956
Si1 -0.14833 -0.01353 -0.05238
Si2 -0.10244 -0.01721 0.10252
Si3 -0.07918 -0.01310 -0.11413
Si4 -0.15907 -0.00277 0.03208
Si5 0.12954 0.05389 0.08364
Si6 0.10049 -0.05983 -0.04933
Se1 0.17061 -0.03354 -0.07788
Se2 0.12224 0.02640 -0.06776
Se3 -0.07725 -0.01208 -0.04612
Se4 -0.05460 -0.03567 0.01428
Se5 0.25313 0.00080 0.03957
Se6 -0.03689 0.05179 0.00930
Se7 -0.09024 -0.01829 0.04119
Se8 0.15414 -0.03006 0.08758
Se9 0.12418 0.03282 0.06274
Se10 -0.09932 0.05118 0.02071
Se11 -0.19847 -0.07082 -0.08023
Se12 0.04840 -0.03462 0.00130
Se13 -0.05595 -0.04642 -0.00413
Se14 0.25840 -0.00285 -0.06515
Se15 -0.05988 0.05103 -0.00954
Se16 0.12151 0.01517 0.04400
Se17 -0.18879 0.01862 0.04189
Se18 -0.11138 0.01573 -0.03681
Sn1 -0.09793 0.02583 -0.07879
Sn2 -0.08853 0.03450 0.09435
Hg1 0.08195 0.01154 0.01006
Hg2 0.08366 0.00149 -0.00296

strain yy +1%
stress 0.3594 1.2399 0.2111 -0.0310 0.0133 -0.0221
ε∞ 6.963366 6.759094 5.926658 -0.176577 0.289549 -0.105136
Si1 -0.12231 0.01409 0.02755
Si2 -0.08543 -0.00285 -0.09355
Si3 -0.08919 -0.00984 0.08275
Si4 -0.12315 -0.01850 -0.04334
Si5 0.07569 0.01104 -0.05958
Si6 0.08916 -0.03951 0.09994
Se1 0.03747 0.11079 0.04578
Se2 0.05336 -0.14888 0.05549
Se3 0.09218 0.02067 0.08467
Se4 0.05403 0.15935 -0.02691
Se5 -0.01510 0.00357 0.00265
Se6 0.07879 -0.15883 -0.03933
Se7 0.09235 0.01849 -0.07215
Se8 0.03201 0.09652 -0.04747
Se9 0.04778 -0.14775 -0.05611
Se10 -0.04536 -0.14588 0.04453
Se11 -0.02715 0.09607 -0.01295
Se12 -0.07241 0.08432 0.02383
Se13 0.06685 0.16602 0.02251
Se14 0.00545 -0.00285 -0.00369
Se15 0.05659 -0.14685 0.03410
Se16 -0.10905 -0.05087 -0.03660
Se17 -0.00746 -0.02053 0.00486
Se18 -0.03968 0.17894 -0.04631
Sn1 -0.07289 0.03415 0.09226
Sn2 -0.07644 0.02036 -0.08780
Hg1 0.04974 -0.06133 0.00744
Hg2 0.05416 -0.05989 -0.00258

strain yy -1%
stress -0.3862 -1.3343 -0.2248 0.0362 -0.0137 0.0237
ε∞ 6.983598 6.704422 5.936987 -0.169238 0.288725 -0.102926
Si1 0.13569 -0.01719 -0.03427
Si2 0.09374 0.00101 0.10210
Si3 0.09897 0.00826 -0.08777
Si4 0.13492 0.02130 0.04820
Si5 -0.08480 -0.01513 0.06427
Si6 -0.09830 0.04776 -0.10982
Se1 -0.04394 -0.11858 -0.04960
Se2 -0.05671 0.15837 -0.06041
Se3 -0.10050 -0.01869 -0.09280
Se4 -0.05833 -0.16679 0.03041
Se5 0.01360 -0.00445 -0.00387
Se6 -0.08567 0.16982 0.04189
Se7 -0.10103 -0.01655 0.07746
Se8 -0.03811 -0.10281 0.04960
Se9 -0.05171 0.15797 0.06017
Se10 0.05088 0.15483 -0.04914
Se11 0.03205 -0.09938 0.01490
Se12 0.07915 -0.08766 -0.02332
Se13 -0.07292 -0.17712 -0.02295
Se14 -0.00542 0.00217 0.00491
Se15 -0.06166 0.15643 -0.03933
Se16 0.11786 0.05292 0.03901
Se17 0.00894 0.02143 -0.00628
Se18 0.04420 -0.19388 0.05302
Sn1 0.08114 -0.03820 -0.09701
Sn2 0.08558 -0.02234 0.09698
Hg1 -0.05542 0.06415 -0.00788
Hg2 -0.06222 0.06235 0.00155

strain zz +1%
stress 0.1857 0.2131 1.2969 0.0037 0.0243 0.0070
ε∞ 6.960349 6.716780 5.923105 -0.171005 0.296538 -0.104163
Si1 -0.00818 0.00233 -0.12841
Si2 -0.00960 -0.00100 0.15269
Si3 0.01392 -0.00762 -0.14324
Si4 0.00859 0.01055 0.12932
Si5 0.01636 0.01801 0.11837
Si6 0.00468 -0.00564 -0.11980
Se1 -0.02580 0.02201 0.05296
Se2 -0.00969 -0.03344 0.05631
Se3 0.04141 0.00843 0.06366
Se4 0.00585 0.02563 0.20690
Se5 -0.00648 0.00853 0.18212
Se6 -0.01559 -0.02579 -0.24216
Se7 0.03671 0.01070 -0.05290
Se8 -0.02934 0.03577 -0.07014
Se9 -0.00995 -0.03377 -0.04412
Se10 -0.01222 -0.04129 -0.01723
Se11 0.01227 0.02141 0.02574
Se12 -0.00761 0.01215 0.22868
Se13 0.01118 0.00023 -0.17690
Se14 -0.01649 -0.00573 0.24277
Se15 0.01535 -0.01723 -0.21674
Se16 -0.03215 -0.00961 -0.01571
Se17 0.01411 -0.02167 -0.23987
Se18 -0.00155 0.02630 0.02307
Sn1 -0.01040 -0.01580 -0.17456
Sn2 -0.00393 0.02198 0.16406
Hg1 0.00927 0.00133 0.00551
Hg2 0.00928 -0.00677 -0.01037

strain zz -1%
stress -0.1935 -0.2228 -1.4235 -0.0054 -0.0262 -0.0099
ε∞ 6.984021 6.744238 5.942104 -0.174704 0.282022 -0.104203
Si1 0.00967 -0.00311 0.14928
Si2 0.01043 -0.00101 -0.17780
Si3 -0.01446 0.00930 0.17042
Si4 -0.00908 -0.01261 -0.15181
Si5 -0.01824 -0.01937 -0.14225
Si6 -0.00471 0.00310 0.14155
Se1 0.02503 -0.02281 -0.05381
Se2 0.01160 0.03359 -0.05743
Se3 -0.04323 -0.00665 -0.06437
Se4 -0.00475 -0.02592 -0.23138
Se5 0.00466 -0.01058 -0.20597
Se6 0.01905 0.02605 0.26570
Se7 -0.03776 -0.00969 0.05222
Se8 0.02842 -0.03777 0.06949
Se9 0.01133 0.03433 0.04398
Se10 0.01499 0.04269 0.02363
Se11 -0.01192 -0.02066 -0.02585
Se12 0.00678 -0.01136 -0.25046
Se13 -0.01135 0.00249 0.20021
Se14 0.01540 0.00669 -0.26528
Se15 -0.01650 0.01902 0.24014
Se16 0.03310 0.01087 0.01534
Se17 -0.01314 0.02387 0.26328
Se18 0.00328 -0.02593 -0.02886
Sn1 0.01093 0.01735 0.20174
Sn2 0.00522 -0.02432 -0.18691
Hg1 -0.01202 -0.00320 -0.01199
Hg2 -0.01275 0.00565 0.01718

strain yz +2%
stress 0.0208 -0.0788 -0.0040 0.6187 0.0274 0.0319
ε∞ 6.977571 6.718141 5.935877 -0.136356 0.283994 -0.093072
Si1 0.02106 0.07543 -0.01853
Si2 -0.00147 -0.15572 0.01168
Si3 -0.02704 0.13614 -0.03222
Si4 0.01917 -0.08761 0.03997
Si5 -0.04406 -0.14010 0.02929
Si6 0.04291 0.20764 0.02507
Se1 0.01957 0.09626 0.06823
Se2 -0.04538 0.12782 -0.09397
Se3 0.00399 0.19680 0.01733
Se4 -0.03162 -0.01914 0.12692
Se5 -0.00221 0.02898 0.03247
Se6 0.04943 -0.13301 -0.08650
Se7 -0.02579 -0.16174 0.03008
Se8 -0.04498 -0.10970 0.09119
Se9 0.03977 -0.11657 -0.08771
Se10 0.02886 0.12973 -0.12514
Se11 0.07113 -0.01771 0.02249
Se12 -0.05080 0.09428 0.05046
Se13 0.02793 0.00487 0.04317
Se14 0.00522 0.03173 -0.01820
Se15 -0.03444 0.02397 -0.10328
Se16 -0.11701 -0.07193 -0.07209
Se17 0.00735 -0.02522 -0.05033
Se18 0.01928 -0.11087 0.06922
Sn1 0.02611 0.15702 -0.04604
Sn2 0.01027 -0.14910 0.03812
Hg1 0.05037 -0.03912 0.01949
Hg2 -0.01762 0.02684 0.01881

strain yz -2%
stress -0.0324 0.0553 -0.0219 -0.6156 -0.0275 -0.0350
ε∞ 6.969886 6.748282 5.933340 -0.209605 0.294309 -0.114706
Si1 -0.01428 -0.07387 0.01717
Si2 0.00996 0.15575 -0.00514
Si3 0.03490 -0.13823 0.03119
Si4 -0.01547 0.08469 -0.03926
Si5 0.03993 0.13261 -0.02847
Si6 -0.05244 -0.20723 -0.03102
Se1 -0.02740 -0.10288 -0.07127
Se2 0.04066 -0.12029 0.08874
Se3 -0.01671 -0.19463 -0.02541
Se4 0.03100 0.01849 -0.12813
Se5 0.00126 -0.02879 -0.03255
Se6 -0.05345 0.13450 0.09041
Se7 0.01740 0.16225 -0.02527
Se8 0.03825 0.10254 -0.09050
Se9 -0.04317 0.12301 0.09050
Se10 -0.02293 -0.11947 0.12503
Se11 -0.07045 0.01730 -0.02144
Se12 0.05643 -0.09471 -0.05278
Se13 -0.02782 -0.00414 -0.04401
Se14 -0.00635 -0.03104 0.02029
Se15 0.03285 -0.02143 0.10232
Se16 0.12535 0.07706 0.07509
Se17 -0.00406 0.02616 0.05074
Se18 -0.01593 0.10301 -0.06746
Sn1 -0.01856 -0.15638 0.04350
Sn2 -0.00223 0.14646 -0.03192
Hg1 -0.05222 0.03801 -0.02323
Hg2 0.01548 -0.02873 -0.01711

strain xz +2%
stress 0.0749 0.0223 0.0418 0.0270 0.5516 0.0317
ε∞ 6.994140 6.740782 5.950149 -0.177565 0.332316 -0.104725
Si1 0.07690 0.02401 -0.01854
Si2 -0.16840 -0.04532 -0.02506
Si3 0.17966 0.00499 0.02144
Si4 -0.07221 0.02100 -0.00092
Si5 -0.14416 -0.04828 0.02318
Si6 0.10625 0.04529 0.00186
Se1 0.16662 0.02760 -0.06386
Se2 0.14080 -0.04173 -0.02603
Se3 0.09439 0.01201 0.10257
Se4 0.01418 -0.03791 0.03968
Se5 -0.02834 0.00450 -0.06799
Se6 -0.06261 0.05158 -0.01260
Se7 -0.08616 -0.01917 0.09879
Se8 -0.18345 -0.04897 -0.06410
Se9 -0.12166 0.03688 -0.03233
Se10 -0.04121 0.02902 -0.03070
Se11 0.14848 0.06705 0.06799
Se12 0.05527 -0.04583 -0.02678
Se13 -0.01480 0.02353 0.06159
Se14 0.18012 0.00221 -0.06901
Se15 -0.01619 -0.02633 0.08016
Se16 -0.09863 -0.10771 -0.08215
Se17 -0.14095 0.01619 0.06278
Se18 0.05313 0.02676 -0.02977
Sn1 0.11768 -0.00445 -0.01930
Sn2 -0.15749 0.03708 -0.02622
Hg1 -0.03459 0.01694 0.00687
Hg2 0.03736 -0.02092 0.02846

strain xz -2%
stress -0.0971 -0.0318 -0.0594 -0.0280 -0.5545 -0.0361
ε∞ 6.956050 6.723336 5.919376 -0.168674 0.246578 -0.102736
Si1 -0.07824 -0.02545 0.01624
Si2 0.15899 0.04622 0.03081
Si3 -0.19166 -0.00425 -0.02755
Si4 0.06579 -0.02310 -0.00024
Si5 0.15589 0.05346 -0.02348
Si6 -0.10469 -0.05463 -0.00339
Se1 -0.15630 -0.03056 0.05837
Se2 -0.12910 0.04274 0.02158
Se3 -0.09479 -0.01081 -0.10497
Se4 -0.01402 0.03841 -0.04200
Se5 0.02820 -0.00451 0.06910
Se6 0.06352 -0.04984 0.01382
Se7 0.08484 0.01954 -0.09825
Se8 0.19394 0.04424 0.07132
Se9 0.13156 -0.03533 0.03526
Se10 0.04275 -0.02828 0.03616
Se11 -0.16298 -0.07000 -0.07269
Se12 -0.05760 0.04454 0.02387
Se13 0.01730 -0.02239 -0.06101
Se14 -0.17273 -0.00297 0.06605
Se15 0.01636 0.02862 -0.08016
Se16 0.10120 0.11524 0.08554
Se17 0.13175 -0.01573 -0.05596
Se18 -0.05712 -0.02624 0.02700
Sn1 -0.12209 0.00602 0.01863
Sn2 0.15047 -0.03709 0.03237
Hg1 0.03643 -0.01855 -0.01356
Hg2 -0.03767 0.02069 -0.02287

strain xy +2%
stress -0.0740 -0.0801 0.0115 0.0334 0.0329 0.9582
ε∞ 6.971637 6.694593 5.923255 -0.164511 0.285983 -0.070237
Si1 0.04491 -0.25790 0.01806
Si2 0.03674 -0.17665 -0.01977
Si3 0.03084 -0.18525 -0.01672
Si4 0.00487 -0.24522 0.03324
Si5 -0.11433 0.16118 -0.05832
Si6 0.08349 0.17503 0.02621
Se1 0.09430 0.05099 0.02148
Se2 -0.08986 0.09185 -0.03756
Se3 0.02524 0.23847 0.00339
Se4 0.09932 0.12141 -0.04074
Se5 -0.00891 -0.06171 -0.00518
Se6 -0.13908 0.18911 0.05251
Se7 0.02800 0.23294 -0.00641
Se8 0.09274 0.04016 -0.03484
Se9 -0.10519 0.08671 0.04009
Se10 -0.13268 -0.06290 0.03250
Se11 0.19761 -0.03463 0.06684
Se12 0.08983 -0.17514 -0.04224
Se13 0.11972 0.15104 0.02441
Se14 0.01100 -0.02776 0.00752
Se15 -0.12912 0.13942 -0.04172
Se16 -0.01651 -0.25955 -0.10360
Se17 -0.03744 0.00595 -0.00181
Se18 0.03700 -0.04231 0.03038
Sn1 -0.04361 -0.15503 0.00628
Sn2 -0.05990 -0.16504 0.02740
Hg1 -0.06817 0.08358 0.01912
Hg2 -0.05081 0.08127 -0.00051

strain xy -2%
stress 0.0143 0.0116 -0.0224 -0.0335 -0.0348 -0.9543
ε∞ 6.984412 6.778483 5.943740 -0.182013 0.292881 -0.137604
Si1 -0.02894 0.25323 -0.02744
Si2 -0.02821 0.17490 0.03005
Si3 -0.01896 0.18650 0.00945
Si4 0.00810 0.24734 -0.02591
Si5 0.10688 -0.15355 0.06437
Si6 -0.09462 -0.18570 -0.03855
Se1 -0.09935 -0.06033 -0.02595
Se2 0.08700 -0.08507 0.03209
Se3 -0.03641 -0.23684 -0.01453
Se4 -0.10495 -0.13036 0.04499
Se5 0.00816 0.06140 0.00356
Se6 0.13113 -0.17460 -0.04960
Se7 -0.04124 -0.23308 0.01556
Se8 -0.09825 -0.04863 0.03885
Se9 0.10123 -0.07940 -0.03625
Se10 0.13410 0.06879 -0.03384
Se11 -0.19512 0.02149 -0.06446
Se12 -0.07818 0.16525 0.04194
Se13 -0.12676 -0.16387 -0.02530
Se14 -0.01009 0.02791 -0.00554
Se15 0.12285 -0.12796 0.03481
Se16 0.03553 0.25716 0.11178
Se17 0.03748 -0.00290 -0.00057
Se18 -0.03553 0.04084 -0.02798
Sn1 0.05403 0.15506 -0.01412
Sn2 0.06950 0.16763 -0.01662
Hg1 0.05865 -0.07345 -0.01617
Hg2 0.04198 -0.07176 -0.00461
```

For the strain xx, ε∞ xx has the slope (7.021907 − 6.926434)/0.02 = 4.7736. The slope of the inverse is −ε∞⁻¹ (slope) ε∞⁻¹. Here and for the indices, ε∞ is the unstrained one of the permittivity's run, from a mesh of 5×5×2, whose xx, yy, zz, yz, xz and xy are 6.9648, 6.7232, 5.9265, -0.1720, 0.2885, -0.1034. With the light's pairs xx, yy, zz, yz, xz and xy as rows and the strains as columns, and averaged over the symmetry, p with the atoms held is:

```
-0.098   0.021   0.026  -0.005  -0.015   0.005
 0.001  -0.060   0.030   0.014  -0.009   0.045
-0.003   0.015   0.029  -0.005  -0.017   0.014
 0.009   0.008  -0.003  -0.045   0.004  -0.008
 0.004  -0.002  -0.020   0.006  -0.050   0.002
 0.011   0.001   0.000  -0.009  -0.001  -0.035
```

The strain's forces shift the atoms by the inverse of the force constants times those forces, and the Raman tensors turn the shifts into a further change of ε∞, 4π/V times their product. That adds:

```
 0.235   0.138   0.137   0.010   0.006  -0.016
 0.188   0.230   0.139  -0.001  -0.003  -0.041
 0.199   0.169   0.415  -0.008   0.001  -0.009
-0.001   0.010   0.016   0.044   0.003  -0.008
-0.045  -0.013  -0.002   0.003   0.046   0.006
-0.008   0.034   0.000  -0.005   0.001   0.042
```

So the whole tensor is:

```
 0.137   0.159   0.163   0.005  -0.010  -0.011
 0.189   0.170   0.169   0.013  -0.012   0.004
 0.196   0.185   0.444  -0.013  -0.016   0.005
 0.008   0.017   0.013  -0.001   0.007  -0.015
-0.041  -0.015  -0.022   0.008  -0.005   0.008
 0.003   0.035   0.001  -0.015   0.000   0.008
```

The strain xx was repeated from a mesh of 6×6×2, which returned these values of ε∞ for its two senses:

```
7.021660 6.731362 5.933411 -0.176726 0.290077 -0.109851
6.926240 6.731499 5.930857 -0.169195 0.288351 -0.097783
```

Its largest entry is p₃₃ = 0.444. The tests of the frequencies move the ions' part by up to 0.0007, and the Raman tensors' error by up to 0.0035. That repeat moves its column by up to 0.0004. In quadrature, and rounded up, that is ±0.004. The cutoff and the size of the strains weren't tested.

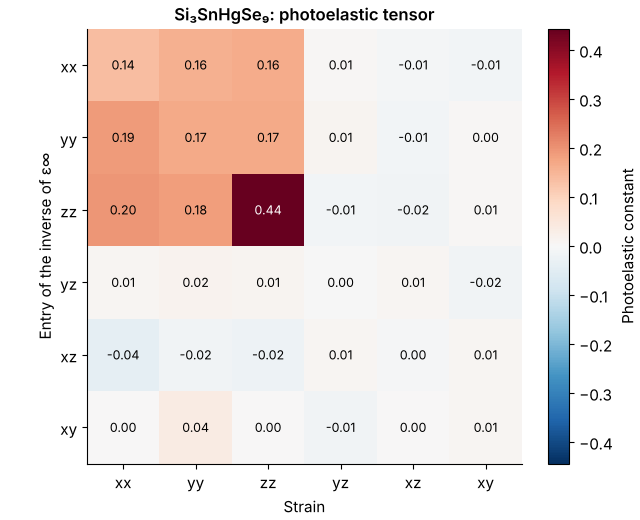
The photoelastic constants of polymorph S58 of Si3SnHgSe9, with the atoms free: the change of each entry of the inverse of ε∞ for each strain.

The same stresses and forces give the elastic constants in GPa, with the atoms free:

```
54.0  17.9   6.0  -1.1   3.5  -2.8
17.9  49.2   6.6  -0.6   0.2   1.3
 6.0   6.6  33.8  -2.9   2.9   0.1
-1.1  -0.6  -2.9   9.5  -0.8   0.4
 3.5   0.2   2.9  -0.8   8.1  -1.1
-2.8   1.3   0.1   0.4  -1.1  18.3
```

Their inverse gives the strains for a pressure of 1 GPa as -1.2558, -1.2311, -2.6960, -0.9077, 1.4421, 0.0240%. Through p, ε∞ then changes by 0.39764, 0.41953 and 0.58622 along x, y and z, and over 2n that is 0.07534, 0.08090 and 0.12040 in the index for each GPa.

Sound bends light in proportion to n⁶p²/ρv³. The density ρ is 4858 kg/m³, and the speed v of a compression along each axis, taken as √(C/ρ) with that axis's own constant, is 3333, 3181 and 2637 m/s. With the light's polarisation as rows and the sound's direction as columns, the figures in 10⁻¹⁵ s³/kg are:

```
 35.09   54.77  101.04
 60.06   55.92   97.44
 44.29   45.31  460.18
```

That leaves out the coupling to shear waves along an axis of low symmetry.

The error bars are numerical, and rounded up. They leave out the functional's own error, which is usually the larger, and all effects of temperature.

These are this log's own runs. The modes and the unstrained crystal's tensors are from those of the earlier logs, whose wall times name their builds.

```
Our DFT code, r²SCAN+rVV10, the stress and forces of a strained cell: 28 atoms (P1 at rest), 6×6×2 k-points, 500 eV, 32 s (median of 12 runs) on one NVIDIA H100 GPU
Our DFT code, r²SCAN, ε∞ of a strained cell: 28 atoms (P1 at rest), 5×5×2 k-points, 500 eV, 37.6 min (median of 12 runs) on one NVIDIA H100 GPU; the unmoved cell's ε∞ took 15 s, but in a newer build
Our DFT code, r²SCAN, ε∞ of a strained cell, from a finer mesh: 28 atoms (P1 at rest), 6×6×2 k-points, 500 eV, 26.3 min (median of 2 runs) on one NVIDIA H100 GPU
```
